# Field gradients at the nuclei: Zr5Po4F12, polymorph S2

The nominal charges in Zr5Po4F12 are Zr +4, Po -2 and F -1.

A nucleus with a spin above 1/2 isn't spherical, so its energy depends on its direction in the gradient of the electric field at its site. That gradient is a traceless tensor, zero at a cubic site, and comes mostly from the atom's own p and d electrons close to the nucleus. It is therefore a sensitive mark of how a site is bonded. Its principal values are ordered so that |Vxx| ≤ |Vyy| ≤ |Vzz|, and it is described by Vzz and the asymmetry η = |Vxx − Vyy|/|Vzz|. The sign of Vzz means little where η is near 1.

VASP finds the tensor from the all-electron density that the PAW method rebuilds inside each atom. The structures are held as they were relaxed in r²SCAN+rVV10, and the dispersion term, which hardly touches the density, is left out here. Each run is made in r²SCAN and again in LAK, a meta-GGA of another design, and the difference is the error bar. Each functional has its own zero of total energy, so the two energies can't be compared. The bar shows how far a value hangs on the functional, and leaves out the error of the structure, vibrations and spin–orbit coupling. Like atoms' values are averaged. A gradient under 0.005×10²¹ V/m² is within the numerical noise, and gets no η or coupling.

The coupling C_Q = eQVzz/h sets the levels of H = h C_Q [3Iz² − I(I + 1) + η(Ix² − Iy²)]/(4I(2I − 1)), whose transitions in no magnetic field are the lines of quadrupole resonance. Nuclear constants, which are inputs: ⁹¹Zr, spin 5/2, Q = -176 mb. The usual NMR nuclei of F have no quadrupole moment, so their gradients split no NMR line.

Polymorph S2 has the space group P1 and 42 atoms in its cell. Taken as metals: ZrPo2.

For reference, ZrF4 and ZrPo2 are relaxed in the same way and put through the same calculation. They made up the lowest mixture of competing phases at 0 K in the learned potential of the structure search. DFT may favour another mixture, so a sample that split could hold other phases, with other spectra.

## Zr5Po4F12, polymorph S2

Within 0.02 Å its space group is P1, and its cell of 42 atoms has these vectors in Å, which fix x, y and z: a₁ = (7.7243, 0.0000, 0.0000); a₂ = (-3.8558, 7.7511, 0.0000); a₃ = (-1.9405, -3.4570, 13.8636). Each atom's number in VASP's tables for this cell (a supercell has its own), its site and its fractional coordinates are:

```
  1 F1    0.48124 0.25360 0.12953
  2 F2    0.47330 0.53806 0.56617
  3 F3    0.82695 0.65919 0.65808
  4 F4    0.60974 0.41151 0.41687
  5 F5    0.84444 0.76910 0.40507
  6 F6    0.26132 0.26006 0.27480
  7 F7    0.45767 0.07862 0.34943
  8 F8    0.09780 0.04858 0.04482
  9 F9    0.49535 0.65061 0.43035
 10 F10   0.59716 0.53349 0.25985
 11 F11   0.68310 0.12693 0.23055
 12 F12   0.25215 0.76923 0.40534
 13 F13   0.96353 0.25425 0.12906
 14 F14   0.56064 0.84150 0.30941
 15 F15   0.28619 0.65818 0.65829
 16 F16   0.13526 0.41141 0.41610
 17 F17   0.31337 0.99847 0.18504
 18 F18   0.85212 0.42801 0.30202
 19 F19   0.92109 0.07825 0.34849
 20 F20   0.60378 0.05834 0.03945
 21 F21   0.98099 0.58242 0.50835
 22 F22   0.19131 0.53375 0.25967
 23 F23   0.89962 0.99718 0.18347
 24 F24   0.08332 0.89044 0.30225
 25 Zr1   0.97102 0.92396 0.76689
 26 Zr2   0.78076 0.79754 0.26357
 27 Zr3   0.53731 0.27381 0.27291
 28 Zr4   0.74798 0.65765 0.51900
 29 Zr5   0.30415 0.96197 0.03073
 30 Zr6   0.45900 0.92222 0.76720
 31 Zr7   0.27359 0.79741 0.26397
 32 Zr8   0.99736 0.27305 0.27157
 33 Zr9   0.29373 0.65659 0.51891
 34 Zr10  0.79728 0.95710 0.02720
 35 Po1   0.41691 0.66754 0.08000
 36 Po2   0.61744 0.68497 0.84211
 37 Po3   0.37743 0.18881 0.88545
 38 Po4   0.70736 0.98782 0.60635
 39 Po5   0.89903 0.62947 0.08798
 40 Po6   0.11659 0.68799 0.84781
 41 Po7   0.87600 0.18565 0.88118
 42 Po8   0.21432 0.99736 0.61150
```

| Site | Atoms in the cell | Neighbours (within 1.2 times either atom's nearest, as they are or scaled by covalent radii, with no atom but hydrogen between; a cation among anions lists only those) |
| --- | --- | --- |
| F1 | 1 | 2 Zr at 2.02–2.36 Å; 1 F at 2.34 Å; 2 Po at 3.40–3.62 Å |
| F2 | 1 | 2 Zr at 2.16 Å; 3 F at 2.31–2.52 Å; 1 Po at 3.39 Å |
| F3 | 1 | 2 Zr at 2.01–2.26 Å; 1 F at 2.52 Å; 4 Po at 3.19–3.51 Å |
| F4 | 1 | 2 Zr at 2.09–2.10 Å; 2 F at 2.58–2.60 Å |
| F5 | 1 | 2 Zr at 2.09–2.11 Å; 2 F at 2.49–2.52 Å; 1 Po at 3.43 Å |
| F6 | 1 | 2 Zr at 2.09 Å |
| F7 | 1 | 2 Zr at 2.07–2.23 Å; 1 F at 2.33 Å |
| F8 | 1 | 2 Zr at 2.05–2.06 Å; 3 Po at 3.36–3.45 Å |
| F9 | 1 | 2 Zr at 2.15 Å; 6 F at 2.31–2.58 Å; 1 Po at 3.16 Å |
| F10 | 1 | 2 Zr at 2.07–2.13 Å; 2 Po at 3.38–3.57 Å |
| F11 | 1 | 2 Zr at 2.12 Å; 3 F at 2.31–2.50 Å; 1 Po at 3.69 Å |
| F12 | 1 | 2 Zr at 2.09–2.11 Å; 2 F at 2.49–2.52 Å; 1 Po at 3.43 Å |
| F13 | 1 | 1 Zr at 2.01 Å; 1 F at 2.34 Å; 1 Zr at 2.41 Å; 2 Po at 3.45–3.62 Å |
| F14 | 1 | 2 Zr at 2.07 Å; 1 F at 2.53 Å; 1 Po at 3.23 Å |
| F15 | 1 | 2 Zr at 2.02–2.25 Å; 1 F at 2.52 Å; 4 Po at 3.21–3.51 Å |
| F16 | 1 | 2 Zr at 2.10 Å; 2 F at 2.58–2.60 Å |
| F17 | 1 | 3 Zr at 2.16–2.25 Å; 3 F at 2.33–2.50 Å; 2 Po at 3.27–3.49 Å |
| F18 | 1 | 2 Zr at 2.13 Å; 1 F at 2.31 Å; 1 Po at 3.76 Å |
| F19 | 1 | 2 Zr at 2.07–2.23 Å; 1 F at 2.34 Å |
| F20 | 1 | 2 Zr at 2.06 Å; 3 Po at 3.22–3.29 Å |
| F21 | 1 | 2 Zr at 2.18 Å; 2 F at 2.60 Å; 1 Po at 3.20 Å |
| F22 | 1 | 2 Zr at 2.07–2.13 Å; 2 Po at 3.38–3.57 Å |
| F23 | 1 | 3 Zr at 2.16–2.25 Å; 3 F at 2.34–2.50 Å; 2 Po at 3.26–3.46 Å |
| F24 | 1 | 2 Zr at 2.06 Å; 2 F at 2.49 Å; 1 Po at 3.24 Å |
| Zr1 | 1 | 1 F at 2.26 Å; 6 Po at 2.99–3.15 Å |
| Zr2 | 1 | 6 F at 2.06–2.23 Å; 2 Po at 3.17–3.23 Å |
| Zr3 | 1 | 8 F at 2.02–2.25 Å |
| Zr4 | 1 | 6 F at 2.01–2.19 Å; 2 Po at 3.11–3.39 Å |
| Zr5 | 1 | 4 F at 2.06–2.36 Å; 4 Po at 2.94–3.49 Å |
| Zr6 | 1 | 1 F at 2.25 Å; 6 Po at 3.00–3.16 Å |
| Zr7 | 1 | 6 F at 2.06–2.23 Å; 2 Po at 3.17–3.24 Å |
| Zr8 | 1 | 8 F at 2.01–2.25 Å |
| Zr9 | 1 | 6 F at 2.02–2.18 Å; 2 Po at 3.11–3.39 Å |
| Zr10 | 1 | 4 F at 2.05–2.41 Å; 4 Po at 2.96–3.46 Å |
| Po1 | 1 | 4 Zr at 3.18–3.24 Å; 7 F at 3.22–3.69 Å |
| Po2 | 1 | 3 Zr at 2.96–3.07 Å; 2 F at 3.32–3.33 Å |
| Po3 | 1 | 3 Zr at 2.99–3.03 Å; 3 F at 3.28–3.40 Å |
| Po4 | 1 | 4 Zr at 3.11–3.16 Å; 4 F at 3.16–3.51 Å |
| Po5 | 1 | 4 Zr at 3.17–3.49 Å; 9 F at 3.24–3.76 Å |
| Po6 | 1 | 3 Zr at 2.94–3.04 Å; 2 F at 3.19–3.21 Å |
| Po7 | 1 | 3 Zr at 3.01–3.05 Å; 3 F at 3.29–3.45 Å |
| Po8 | 1 | 4 Zr at 3.07–3.39 Å; 5 F at 3.20–3.43 Å |

The main run is in r²SCAN, on a 4×3×2 mesh of k-points. Its settings, its last cycles and its gradients are:

```
ENCUT = 600
LASPH = True
EDIFF = 8.4e-06
ISMEAR = 0
SIGMA = 0.03
METAGGA = R2SCAN
LEFG = True

       N       E                     dE             d eps       ncg     rms          rms(c)
DAV:   9    -0.921730578432E+03   -0.16283E-04   -0.53703E-05  6616   0.370E-02    0.551E-03
DAV:  10    -0.921730590165E+03   -0.11733E-04   -0.17389E-05  5640   0.236E-02    0.222E-03
DAV:  11    -0.921730594804E+03   -0.46392E-05   -0.65925E-06  5304   0.209E-02
   1 F= -.92173059E+03 E0= -.92173059E+03  d E =-.121820E-26

Electric field gradients (V/A^2)
---------------------------------------------------------------------
 ion       V_xx      V_yy      V_zz      V_xy      V_xz      V_yz
---------------------------------------------------------------------
   1     -33.470   -26.628    60.098     4.623     5.107    21.892
   2      67.029     6.300   -73.329     0.157     0.254   -13.906
   3     -66.407    12.667    53.740   -20.721     7.785    17.954
   4     -54.014    -6.917    60.931    -2.594    -9.997    49.564
   5     -51.070   -16.952    68.022   -11.253    -8.386   -53.033
   6      94.510   -52.292   -42.218     0.380     0.688    -5.265
   7     -50.149    72.337   -22.188     5.647     5.425    -6.181
   8      72.804   -36.484   -36.320     1.041     1.231    16.500
   9      69.639   -73.317     3.678     0.238    -0.001     3.030
  10     -31.510    95.328   -63.819    -2.086     0.636   -15.103
  11      67.374   -29.549   -37.825     0.071    -0.379    20.380
  12     -51.118   -16.969    68.087    11.040     8.136   -53.258
  13     -31.421   -28.616    60.037    -5.126    -5.526    19.121
  14      81.497   -43.422   -38.075    -0.004    -0.122    -4.282
  15     -67.047    12.529    54.517    20.219    -8.370    17.851
  16     -54.595    -7.096    61.691     2.606     9.952    49.931
  17     -57.865    30.926    26.939    -3.555    -1.323    -0.409
  18      58.062   -17.365   -40.697     0.076    -0.818    -2.328
  19     -50.621    72.088   -21.467    -5.181    -5.298    -6.309
  20      71.901   -41.505   -30.396    -1.381    -1.111    12.375
  21      99.975   -39.224   -60.751    -0.335     0.008   -12.351
  22     -31.013    95.181   -64.169     2.219    -0.545   -14.097
  23     -59.254    30.684    28.569     3.615     0.907     0.193
  24      74.998   -18.565   -56.433    -0.027     0.469    16.490
  25     -16.767    -2.464    19.231    -3.156    10.501   -43.705
  26     -29.312     2.552    26.760   -60.721    14.834     6.088
  27      37.252     6.451   -43.702    12.672    19.097    22.274
  28      -6.484   105.000   -98.516    -8.909   -15.915    33.649
  29     -48.203    48.158     0.045    16.725    12.745   -12.439
  30     -18.446    -0.457    18.903     4.855    -9.889   -41.229
  31     -30.316     0.728    29.588    61.750   -15.317     6.866
  32      38.659     8.547   -47.206   -13.013   -17.036    24.502
  33      -9.065   105.677   -96.612     9.503    15.023    32.977
  34     -55.296    51.454     3.842   -16.394   -10.791   -11.876
  35     274.909  -249.642   -25.267   -12.804    -5.087  -114.629
  36     136.465  -169.577    33.112     7.212     2.237    -2.525
  37     -16.951    18.640    -1.689     3.064    -2.548   -45.376
  38     247.277  -110.803  -136.473     4.269    -3.690     8.837
  39     200.119  -276.937    76.818     5.611     5.535  -177.401
  40     141.010  -137.907    -3.103    -7.080     6.494   -30.556
  41       6.012    14.637   -20.649     0.903    13.710   -92.379
  42     313.302  -189.397  -123.905    -0.745     2.773   -36.425
```

For an error bar it is repeated in LAK, on a 4×3×2 mesh of k-points. Its settings, its last cycles and its gradients are:

```
ENCUT = 600
LASPH = True
EDIFF = 8.4e-06
ISMEAR = 0
SIGMA = 0.03
METAGGA = LAK
LEFG = True

       N       E                     dE             d eps       ncg     rms          rms(c)
DAV:  11     0.413235266798E+03   -0.42520E-04   -0.35970E-05  6688   0.290E-02    0.341E-03
DAV:  12     0.413235254799E+03   -0.11999E-04   -0.12247E-05  5648   0.236E-02    0.157E-03
DAV:  13     0.413235246946E+03   -0.78532E-05   -0.48276E-06  5144   0.182E-02
   1 F= 0.41323525E+03 E0= 0.41323525E+03  d E =-.535196E-14

Electric field gradients (V/A^2)
---------------------------------------------------------------------
 ion       V_xx      V_yy      V_zz      V_xy      V_xz      V_yz
---------------------------------------------------------------------
   1     -28.811   -27.758    56.569     4.755     4.988    19.695
   2      62.645     7.394   -70.039     0.117     0.249   -11.986
   3     -62.476    12.809    49.666   -20.149     6.808    16.255
   4     -49.697    -7.493    57.190    -2.376    -8.997    44.630
   5     -47.613   -15.327    62.940   -12.113    -8.228   -48.115
   6      87.032   -48.931   -38.101     0.422     0.658    -5.677
   7     -45.599    67.482   -21.883     5.371     5.374    -7.032
   8      65.849   -33.289   -32.559     0.986     1.143    16.501
   9      64.899   -68.682     3.783     0.258    -0.004     4.020
  10     -27.783    88.096   -60.313    -1.661     0.671   -14.620
  11      62.396   -28.177   -34.218     0.108    -0.373    18.582
  12     -47.663   -15.361    63.025    11.946     8.017   -48.336
  13     -26.988   -29.694    56.682    -5.246    -5.417    17.062
  14      74.584   -39.320   -35.265     0.035    -0.096    -4.337
  15     -63.091    12.652    50.439    19.610    -7.325    16.168
  16     -50.296    -7.576    57.872     2.445     8.947    44.972
  17     -52.212    28.853    23.358    -4.008    -1.192     0.372
  18      53.019   -16.759   -36.260     0.091    -0.785    -3.932
  19     -46.098    67.232   -21.134    -4.846    -5.278    -7.157
  20      65.360   -38.603   -26.756    -1.267    -1.042    12.228
  21      91.334   -35.185   -56.149    -0.340     0.004   -13.193
  22     -27.295    87.966   -60.671     1.815    -0.570   -13.682
  23     -53.536    28.606    24.930     4.112     0.919     0.969
  24      68.244   -15.188   -53.057     0.011     0.471    15.622
  25     -18.369    -0.592    18.961    -2.843    10.096   -44.308
  26     -29.490     3.387    26.103   -61.339    14.906     6.305
  27      37.516     5.497   -43.013    13.038    18.920    21.488
  28      -6.685   104.700   -98.014    -8.946   -15.849    32.988
  29     -49.019    48.856     0.163    16.768    13.433   -12.390
  30     -20.069     1.299    18.771     4.574    -9.440   -41.865
  31     -30.523     1.570    28.953    62.309   -15.417     7.157
  32      38.767     7.587   -46.353   -13.435   -16.903    23.687
  33      -9.336   105.414   -96.078     9.508    14.940    32.363
  34     -56.265    52.247     4.019   -16.342   -11.381   -11.825
  35     264.194  -239.348   -24.847   -12.488    -5.445  -115.410
  36     117.293  -153.121    35.828     7.416     4.162    21.776
  37     -26.334    26.381    -0.047     2.783    -4.303   -44.526
  38     243.199  -112.001  -131.199     4.260    -4.060    16.057
  39     199.857  -279.548    79.691     6.187     5.376  -176.449
  40     120.633  -116.180    -4.453    -6.821     3.887    -7.062
  41      -7.003    20.891   -13.887     1.201    15.147   -95.310
  42     303.149  -188.825  -114.324    -1.057     2.972   -33.498
```

At Zr9, atom 33 of the table, the tensor's principal values are -8.32, -103.75 and 112.06 V/Å². As 1 V/Å² is 10²⁰ V/m², Vzz = 11.206×10²¹ V/m², and η = |-0.832 − (-10.375)|/11.206 = 0.85. Its coupling is C_Q = eQVzz/h = 0.02418 × (-176) × (11.206) = -47.690 MHz.

| Site | Atoms | Vzz (10²¹ V/m²) | η |
| --- | --- | --- | --- |
| F1 | 1 | +6.568 ± 0.435 | 0.11 ± 0.02 |
| F2 | 1 | -7.569 ± 0.384 | 0.77 ± 0.03 |
| F3 | 1 | -7.264 ± 0.415 | 0.67 ± 0.04 |
| F4 | 1 | +8.778 ± 0.718 | 0.25 ± <0.01 |
| F5 | 1 | +9.354 ± 0.767 | 0.31 ± 0.05 |
| F6 | 1 | +9.451 ± 0.748 | 0.15 ± 0.03 |
| F7 | 1 | +7.297 ± 0.472 | 0.41 ± 0.03 |
| F8 | 1 | +7.283 ± 0.696 | 0.45 ± 0.05 |
| F9 | 1 | -7.344 ± 0.453 | 0.90 ± 0.01 |
| F10 | 1 | +9.678 ± 0.724 | 0.35 ± 0.03 |
| F11 | 1 | +6.738 ± 0.498 | 0.62 ± 0.01 |
| F12 | 1 | +9.376 ± 0.766 | 0.30 ± 0.05 |
| F13 | 1 | +6.442 ± 0.403 | 0.12 ± 0.04 |
| F14 | 1 | +8.150 ± 0.691 | 0.12 ± <0.01 |
| F15 | 1 | -7.310 ± 0.421 | 0.67 ± 0.03 |
| F16 | 1 | +8.863 ± 0.724 | 0.25 ± <0.01 |
| F17 | 1 | -5.803 ± 0.560 | 0.07 ± 0.04 |
| F18 | 1 | +5.807 ± 0.504 | 0.41 ± 0.01 |
| F19 | 1 | +7.270 ± 0.472 | 0.43 ± 0.03 |
| F20 | 1 | +7.193 ± 0.654 | 0.38 ± 0.04 |
| F21 | 1 | +9.998 ± 0.864 | 0.33 ± 0.04 |
| F22 | 1 | +9.646 ± 0.721 | 0.36 ± 0.03 |
| F23 | 1 | -5.941 ± 0.566 | 0.04 ± 0.04 |
| F24 | 1 | +7.500 ± 0.675 | 0.67 ± 0.05 |
| Zr1 | 1 | +5.487 ± 0.094 | 0.37 ± 0.03 |
| Zr2 | 1 | -7.843 ± 0.046 | 0.28 ± 0.02 |
| Zr3 | 1 | -5.423 ± 0.106 | 0.81 ± 0.04 |
| Zr4 | 1 | +11.152 ± 0.048 | 0.90 ± <0.01 |
| Zr5 | 1 | -5.499 ± 0.105 | 0.93 ± 0.01 |
| Zr6 | 1 | +5.319 ± 0.101 | 0.26 ± 0.03 |
| Zr7 | 1 | -8.087 ± 0.044 | 0.23 ± 0.01 |
| Zr8 | 1 | -5.784 ± 0.121 | 0.73 ± 0.04 |
| Zr9 | 1 | +11.206 ± 0.044 | 0.85 ± 0.01 |
| Zr10 | 1 | -6.021 ± 0.108 | 0.86 ± 0.01 |
| Po1 | 1 | -29.818 ± 0.820 | 0.85 ± 0.02 |
| Po2 | 1 | -16.978 ± 1.401 | 0.61 ± 0.10 |
| Po3 | 1 | +5.520 ± 0.468 | 0.38 ± 0.25 |
| Po4 | 1 | +24.736 ± 0.407 | 0.13 ± 0.03 |
| Po5 | 1 | -35.067 ± 0.116 | 0.14 ± 0.01 |
| Po6 | 1 | -14.462 ± 2.365 | 0.96 ± 0.03 |
| Po7 | 1 | -9.825 ± 0.285 | 0.87 ± 0.01 |
| Po8 | 1 | +31.332 ± 1.015 | 0.31 ± 0.02 |

| Site | Nucleus | C_Q (MHz) | Lines with no applied or hyperfine field (MHz) |
| --- | --- | --- | --- |
| Zr1 | ⁹¹Zr | -23.35 ± 0.40 | 3.98, 6.83 |
| Zr2 | ⁹¹Zr | +33.4 ± 0.2 | 5.4, 9.9 |
| Zr3 | ⁹¹Zr | +23.08 ± 0.45 | 5.37, 6.29 |
| Zr4 | ⁹¹Zr | -47.5 ± 0.2 | 11.8, 12.8 |
| Zr5 | ⁹¹Zr | +23.40 ± 0.45 | 5.90, 6.26 |
| Zr6 | ⁹¹Zr | -22.64 ± 0.43 | 3.64, 6.70 |
| Zr7 | ⁹¹Zr | +34.4 ± 0.2 | 5.5, 10.2 |
| Zr8 | ⁹¹Zr | +24.62 ± 0.52 | 5.41, 6.81 |
| Zr9 | ⁹¹Zr | -47.7 ± 0.2 | 11.4, 12.9 |
| Zr10 | ⁹¹Zr | +25.62 ± 0.46 | 6.16, 6.94 |

## ZrF4, a competing phase

Within 0.02 Å its space group is P42/m, and its cell of 40 atoms has these vectors in Å, which fix x, y and z: a₁ = (0.0000, 0.0000, 7.7024); a₂ = (7.8829, 0.0000, 0.0000); a₃ = (0.0000, 7.8829, 0.0000). Each atom's number in VASP's tables for this cell (a supercell has its own), its site and its fractional coordinates are:

```
  1 F1    0.50000 0.29135 0.66996
  2 F2    0.80901 0.71131 0.44012
  3 F3    0.21037 0.20252 0.06265
  4 F2    0.19099 0.28869 0.55988
  5 F3    0.28963 0.06265 0.79748
  6 F2    0.69099 0.44012 0.28869
  7 F4    0.69982 0.00000 0.50000
  8 F3    0.71037 0.93735 0.20252
  9 F5    0.00000 0.96285 0.66477
 10 F3    0.78963 0.20252 0.06265
 11 F4    0.80018 0.50000 0.00000
 12 F3    0.78963 0.79748 0.93735
 13 F3    0.28963 0.93735 0.20252
 14 F4    0.19982 0.50000 0.00000
 15 F5    0.00000 0.03715 0.33523
 16 F2    0.69099 0.55988 0.71131
 17 F3    0.71037 0.06265 0.79748
 18 F2    0.80901 0.28869 0.55988
 19 F6    0.00000 0.69745 0.18127
 20 F5    0.50000 0.33523 0.96285
 21 F1    0.00000 0.66996 0.70865
 22 F5    0.50000 0.66477 0.03715
 23 F6    0.50000 0.18127 0.30255
 24 F3    0.21037 0.79748 0.93735
 25 F6    0.00000 0.30255 0.81873
 26 F2    0.30901 0.44012 0.28869
 27 F1    0.00000 0.33004 0.29135
 28 F4    0.30018 0.00000 0.50000
 29 F2    0.30901 0.55988 0.71131
 30 F6    0.50000 0.81873 0.69745
 31 F2    0.19099 0.71131 0.44012
 32 F1    0.50000 0.70865 0.33004
 33 Zr1   0.76979 0.18272 0.31924
 34 Zr1   0.23021 0.81728 0.68076
 35 Zr1   0.23021 0.18272 0.31924
 36 Zr1   0.73020 0.31924 0.81728
 37 Zr1   0.76979 0.81728 0.68076
 38 Zr1   0.73020 0.68076 0.18272
 39 Zr1   0.26979 0.68076 0.18272
 40 Zr1   0.26979 0.31924 0.81728
```

| Site | Atoms in the cell | Neighbours (within 1.2 times either atom's nearest, as they are or scaled by covalent radii, with no atom but hydrogen between; a cation among anions lists only those) |
| --- | --- | --- |
| F1 | 4 | 2 Zr at 2.13 Å; 3 F at 2.33–2.53 Å |
| F2 | 8 | 2 Zr at 2.09–2.13 Å; 2 F at 2.47–2.53 Å |
| F3 | 8 | 2 Zr at 2.03–2.19 Å; 3 F at 2.40–2.44 Å |
| F4 | 4 | 2 Zr at 2.10 Å; 4 F at 2.40–2.47 Å |
| F5 | 4 | 2 Zr at 2.12 Å; 1 F at 2.33 Å |
| F6 | 4 | 2 Zr at 2.08 Å |
| Zr1 | 8 | 8 F at 2.03–2.19 Å |

The main run is in r²SCAN, on a 3×3×3 mesh of k-points. Its settings, its last cycles and its gradients are:

```
ENCUT = 600
LASPH = True
EDIFF = 8e-06
ISMEAR = 0
SIGMA = 0.03
METAGGA = R2SCAN
LEFG = True

       N       E                     dE             d eps       ncg     rms          rms(c)
DAV:   7    -0.457914790587E+03    0.88435E-04   -0.14142E-04  3376   0.821E-02    0.221E-02
DAV:   8    -0.457914779500E+03    0.11087E-04   -0.60735E-05  2816   0.429E-02    0.480E-03
DAV:   9    -0.457914776739E+03    0.27608E-05   -0.60323E-06  1824   0.175E-02
   1 F= -.45791478E+03 E0= -.45791478E+03  d E =-.703793E-33

Electric field gradients (V/A^2)
---------------------------------------------------------------------
 ion       V_xx      V_yy      V_zz      V_xy      V_xz      V_yz
---------------------------------------------------------------------
   1     -56.615   -11.180    67.794    10.869    -0.000    -0.000
   2     -47.162    88.366   -41.204    41.240     5.579    12.183
   3     -61.983    90.844   -28.861   -38.980    21.210    -7.325
   4     -47.162    88.366   -41.204    41.240     5.579    12.183
   5      90.844   -61.983   -28.861    38.980     7.325    21.210
   6      88.366   -47.162   -41.204   -41.240   -12.183     5.579
   7      20.716     5.280   -25.996   -94.964    -0.000     0.000
   8      90.844   -61.983   -28.861    38.980     7.325    21.210
   9     -25.527   -33.771    59.299     1.420    -0.000    -0.000
  10     -61.983    90.844   -28.861   -38.980   -21.210     7.325
  11       5.280    20.716   -25.996    94.964    -0.000    -0.000
  12     -61.983    90.844   -28.861   -38.980    21.210    -7.325
  13      90.844   -61.983   -28.861    38.980    -7.325   -21.210
  14       5.280    20.716   -25.996    94.964     0.000    -0.000
  15     -25.527   -33.771    59.299     1.420    -0.000    -0.000
  16      88.366   -47.162   -41.204   -41.240    12.183    -5.579
  17      90.844   -61.983   -28.861    38.980    -7.325   -21.210
  18     -47.162    88.366   -41.204    41.240    -5.579   -12.183
  19     -26.641   -72.801    99.442    -9.946    -0.000     0.000
  20     -33.771   -25.527    59.299    -1.420     0.000    -0.000
  21     -11.180   -56.615    67.794   -10.869     0.000    -0.000
  22     -33.771   -25.527    59.299    -1.420    -0.000    -0.000
  23     -72.801   -26.641    99.442     9.946     0.000     0.000
  24     -61.983    90.844   -28.861   -38.980   -21.210     7.325
  25     -26.641   -72.801    99.442    -9.946     0.000     0.000
  26      88.366   -47.162   -41.204   -41.240    12.183    -5.579
  27     -11.180   -56.615    67.794   -10.869    -0.000    -0.000
  28      20.716     5.280   -25.996   -94.964    -0.000    -0.000
  29      88.366   -47.162   -41.204   -41.240   -12.183     5.579
  30     -72.801   -26.641    99.442     9.946     0.000     0.000
  31     -47.162    88.366   -41.204    41.240    -5.579   -12.183
  32     -56.615   -11.180    67.794    10.869    -0.000    -0.000
  33       3.893   -19.962    16.068    25.749   -22.310     0.874
  34       3.893   -19.962    16.068    25.749   -22.310     0.874
  35       3.893   -19.962    16.068    25.749    22.310    -0.874
  36     -19.962     3.893    16.068   -25.749    -0.874   -22.310
  37       3.893   -19.962    16.068    25.749    22.310    -0.874
  38     -19.962     3.893    16.068   -25.749     0.874    22.310
  39     -19.962     3.893    16.068   -25.749    -0.874   -22.310
  40     -19.962     3.893    16.068   -25.749     0.874    22.310
```

For an error bar it is repeated in LAK, on a 3×3×3 mesh of k-points. Its settings, its last cycles and its gradients are:

```
ENCUT = 600
LASPH = True
EDIFF = 8e-06
ISMEAR = 0
SIGMA = 0.03
METAGGA = LAK
LEFG = True

       N       E                     dE             d eps       ncg     rms          rms(c)
DAV:  15    -0.983534430597E+02    0.12689E-04   -0.17168E-06  1664   0.621E-03    0.392E-03
DAV:  16    -0.983534559608E+02   -0.12901E-04   -0.85061E-07  1608   0.102E-02    0.120E-03
DAV:  17    -0.983534572228E+02   -0.12620E-05   -0.21811E-07  1568   0.185E-03
   1 F= -.98353457E+02 E0= -.98353457E+02  d E =-.667308E-13

Electric field gradients (V/A^2)
---------------------------------------------------------------------
 ion       V_xx      V_yy      V_zz      V_xy      V_xz      V_yz
---------------------------------------------------------------------
   1     -52.650   -10.347    62.997     9.964    -0.000    -0.000
   2     -44.195    81.956   -37.761    38.671     5.832    10.963
   3     -59.992    84.640   -24.648   -36.351    20.861    -6.426
   4     -44.195    81.956   -37.761    38.671     5.832    10.963
   5      84.640   -59.992   -24.648    36.351     6.426    20.861
   6      81.956   -44.195   -37.761   -38.671   -10.963     5.832
   7      19.239     3.191   -22.431   -90.057    -0.000     0.000
   8      84.640   -59.992   -24.648    36.351     6.426    20.861
   9     -25.260   -29.370    54.631     1.997    -0.000    -0.000
  10     -59.992    84.640   -24.648   -36.351   -20.861     6.426
  11       3.191    19.239   -22.431    90.057    -0.000    -0.000
  12     -59.992    84.640   -24.648   -36.351    20.861    -6.426
  13      84.640   -59.992   -24.648    36.351    -6.426   -20.861
  14       3.191    19.239   -22.431    90.057     0.000    -0.000
  15     -25.260   -29.370    54.631     1.997    -0.000    -0.000
  16      81.956   -44.195   -37.761   -38.671    10.963    -5.832
  17      84.640   -59.992   -24.648    36.351    -6.426   -20.861
  18     -44.195    81.956   -37.761    38.671    -5.832   -10.963
  19     -22.261   -69.498    91.759   -10.476    -0.000     0.000
  20     -29.370   -25.260    54.631    -1.997     0.000    -0.000
  21     -10.347   -52.650    62.997    -9.964     0.000    -0.000
  22     -29.370   -25.260    54.631    -1.997    -0.000    -0.000
  23     -69.498   -22.261    91.759    10.476     0.000     0.000
  24     -59.992    84.640   -24.648   -36.351   -20.861     6.426
  25     -22.261   -69.498    91.759   -10.476     0.000    -0.000
  26      81.956   -44.195   -37.761   -38.671    10.963    -5.832
  27     -10.347   -52.650    62.997    -9.964    -0.000    -0.000
  28      19.239     3.191   -22.431   -90.057    -0.000    -0.000
  29      81.956   -44.195   -37.761   -38.671   -10.963     5.832
  30     -69.498   -22.261    91.759    10.476     0.000     0.000
  31     -44.195    81.956   -37.761    38.671    -5.832   -10.963
  32     -52.650   -10.347    62.997     9.964    -0.000    -0.000
  33       3.163   -19.295    16.132    25.579   -22.692     1.076
  34       3.163   -19.295    16.132    25.579   -22.692     1.076
  35       3.163   -19.295    16.132    25.579    22.692    -1.076
  36     -19.295     3.163    16.132   -25.579    -1.076   -22.692
  37       3.163   -19.295    16.132    25.579    22.692    -1.076
  38     -19.295     3.163    16.132   -25.579     1.076    22.692
  39     -19.295     3.163    16.132   -25.579    -1.076   -22.692
  40     -19.295     3.163    16.132   -25.579     1.076    22.692
```

At Zr1, atom 33 of the table, the tensor's principal values are 1.99, 37.66 and -39.65 V/Å². As 1 V/Å² is 10²⁰ V/m², Vzz = -3.965×10²¹ V/m², and η = |0.199 − (3.766)|/3.965 = 0.90. Its coupling is C_Q = eQVzz/h = 0.02418 × (-176) × (-3.965) = 16.875 MHz.

| Site | Atoms | Vzz (10²¹ V/m²) | η |
| --- | --- | --- | --- |
| F1 | 4 | +6.779 ± 0.480 | 0.74 ± <0.01 |
| F2 | 8 | +10.116 ± 0.717 | 0.17 ± 0.02 |
| F3 | 8 | +10.135 ± 0.704 | 0.55 ± 0.05 |
| F4 | 4 | +10.828 ± 0.665 | 0.52 ± 0.04 |
| F5 | 4 | +5.930 ± 0.467 | 0.15 ± 0.04 |
| F6 | 4 | +9.944 ± 0.768 | 0.51 ± 0.06 |
| Zr1 | 8 | -3.965 ± 0.011 | 0.90 ± <0.01 |

| Site | Nucleus | C_Q (MHz) | Lines with no applied or hyperfine field (MHz) |
| --- | --- | --- | --- |
| Zr1 | ⁹¹Zr | +16.88 ± 0.05 | 4.17, 4.54 |

## ZrPo2, a competing phase

Within 0.02 Å its space group is P-3m1, and its cell of 3 atoms has these vectors in Å, which fix x, y and z: a₁ = (4.0547, 0.0000, 0.0000); a₂ = (-2.0273, 3.5114, 0.0000); a₃ = (0.0000, 0.0000, 6.9980). Each atom's number in VASP's tables for this cell (a supercell has its own), its site and its fractional coordinates are:

```
  1 Zr1   0.00000 0.00000 0.00000
  2 Po1   0.33333 0.66667 0.73326
  3 Po1   0.66667 0.33333 0.26674
```

| Site | Atoms in the cell | Neighbours (within 1.2 times either atom's nearest, as they are or scaled by covalent radii, with no atom but hydrogen between; a cation among anions lists only those) |
| --- | --- | --- |
| Zr1 | 1 | 6 Po at 2.99 Å |
| Po1 | 2 | 3 Zr at 2.99 Å |

The main run is in r²SCAN, on a 12×12×6 mesh of k-points. Its settings, its last cycles and its gradients are:

```
ENCUT = 600
LASPH = True
EDIFF = 6e-07
ISMEAR = 0
SIGMA = 0.1
METAGGA = R2SCAN
LEFG = True

       N       E                     dE             d eps       ncg     rms          rms(c)
DAV:   7    -0.145562105757E+03   -0.49278E-06   -0.76676E-06  8440   0.580E-02    0.411E-03
DAV:   8    -0.145562106910E+03   -0.11533E-05   -0.69625E-06  9427   0.275E-02    0.196E-03
DAV:   9    -0.145562106768E+03    0.14202E-06   -0.20638E-07  4584   0.119E-02
   1 F= -.14556211E+03 E0= -.14555959E+03  d E =-.504179E-02

Electric field gradients (V/A^2)
---------------------------------------------------------------------
 ion       V_xx      V_yy      V_zz      V_xy      V_xz      V_yz
---------------------------------------------------------------------
   1      22.596    22.612   -45.207     0.014     0.001     0.001
   2      20.010    20.012   -40.022     0.002    -0.000    -0.000
   3      20.010    20.012   -40.022     0.002    -0.000    -0.000
```

For an error bar it is repeated in LAK, on a 12×12×6 mesh of k-points. Its settings, its last cycles and its gradients are:

```
ENCUT = 600
LASPH = True
EDIFF = 6e-07
ISMEAR = 0
SIGMA = 0.1
METAGGA = LAK
LEFG = True

       N       E                     dE             d eps       ncg     rms          rms(c)
DAV:   8     0.120802668255E+03   -0.14603E-05   -0.22572E-06  7476   0.152E-02    0.109E-03
DAV:   9     0.120802667423E+03   -0.83127E-06   -0.24237E-07  4773   0.826E-03    0.388E-04
DAV:  10     0.120802667229E+03   -0.19427E-06   -0.96675E-08  4500   0.692E-03
   1 F= 0.12080267E+03 E0= 0.12080521E+03  d E =-.507602E-02

Electric field gradients (V/A^2)
---------------------------------------------------------------------
 ion       V_xx      V_yy      V_zz      V_xy      V_xz      V_yz
---------------------------------------------------------------------
   1      22.288    22.302   -44.590     0.012     0.001     0.001
   2       9.610     9.613   -19.223     0.003     0.000     0.000
   3       9.610     9.613   -19.223     0.003     0.000     0.000
```

At Zr1, atom 1 of the table, the tensor's principal values are 22.59, 22.62 and -45.21 V/Å². As 1 V/Å² is 10²⁰ V/m², Vzz = -4.521×10²¹ V/m², and η = |2.259 − (2.262)|/4.521 = 0.00. Its coupling is C_Q = eQVzz/h = 0.02418 × (-176) × (-4.521) = 19.239 MHz.

| Site | Atoms | Vzz (10²¹ V/m²) | η |
| --- | --- | --- | --- |
| Zr1 | 1 | -4.521 ± 0.062 | 0.00 ± <0.01 |
| Po1 | 2 | -4.002 ± 2.080 | 0.00 ± <0.01 |

| Site | Nucleus | C_Q (MHz) | Lines with no applied or hyperfine field (MHz) |
| --- | --- | --- | --- |
| Zr1 | ⁹¹Zr | +19.24 ± 0.26 | 2.89, 5.77 |

## Pictures

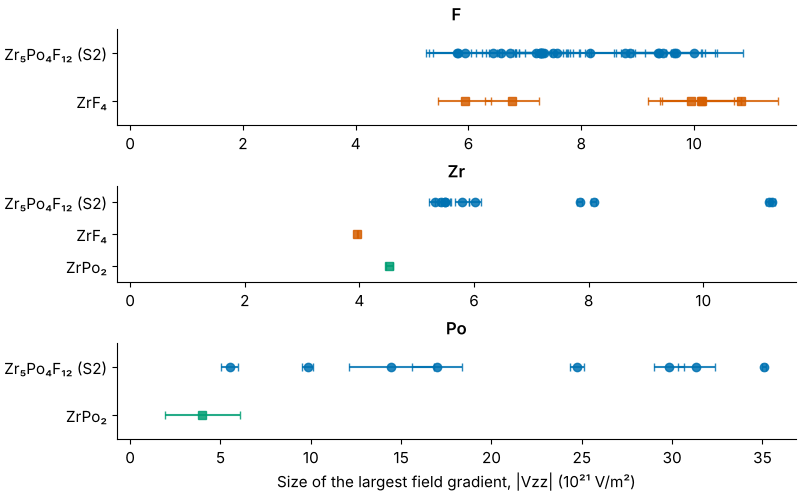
The size of the largest principal field gradient, |Vzz|, at each site of Zr5Po4F12 (S2), as circles, and of its competing phases, as squares, in VASP's r²SCAN. A bar is the change to LAK. Each element has its own scale.

## Wall times

Each is the whole time from the start to the converged result. Like runs can differ several times over from one machine to another.

```
VASP, r²SCAN, field gradients, Zr5Po4F12 (S2), 42 atoms, 600 eV, 4×3×2 k-points: 27.0 min on 16 virtual CPU cores (AMD EPYC)
VASP, LAK, field gradients, Zr5Po4F12 (S2), 42 atoms, 600 eV, 4×3×2 k-points: 30.4 min on 16 virtual CPU cores (AMD EPYC)
VASP, r²SCAN, field gradients, ZrF4, 40 atoms, 600 eV, 3×3×3 k-points: 4.6 min on 16 virtual CPU cores (AMD EPYC)
VASP, LAK, field gradients, ZrF4, 40 atoms, 600 eV, 3×3×3 k-points: 6.2 min on 16 virtual CPU cores (AMD EPYC)
VASP, r²SCAN, field gradients, ZrPo2, 3 atoms, 600 eV, 12×12×6 k-points: 0.68 min on 16 virtual CPU cores (AMD EPYC)
VASP, LAK, field gradients, ZrPo2, 3 atoms, 600 eV, 12×12×6 k-points: 0.98 min on 16 virtual CPU cores (AMD EPYC)
```

## Warnings and later runs

These are from the report's output for this calculation, and apply here too.

Warning: VASP freezes the atoms' inner shells, so their response is missing from its field gradients, and from their ±. In tests with a second program, our DFT code, freezing them usually left the gradients too small at Po, often by more than such a ±. Any quadrupole coupling, splitting or resonance there would share that error.

Further known sources of error: the PAW files or their frozen cores.
